# Thermoelectric transport: CeV3SbF20, polymorph S1

The bands are VASP's, in r²SCAN, with a Hubbard U where the polymorph has one.

The nominal charges in CeV3SbF20 are Ce +3, V +4, Sb +5 and F -1.

## Thermoelectric transport in CeV3SbF20 (S1)

The values are those of state S1, which stands for the polymorph. The bands, and any rates of scattering, are those of the calculation of the carriers.

### From the bands alone

The Seebeck coefficient S is the mean entropy that a carrier takes with it, over its charge. It depends on how the time between collisions changes with energy, and not on its size, so with few carriers, all of one kind, the bands nearly settle it. Rigid bands are filled to each doping. Two simple models show how much it hangs on the scattering: one time for all carriers, and a rate in proportion to the density of states, as sound waves give. σ/τ is the conductivity for each second of that one time. A mean S is tr(σS)/tr σ, in which each direction counts by its conductivity, so off-diagonal terms can put it outside the three entries shown. The second model's rate can turn the sign of S, which is that model's doing and no prediction. Where heat excites about as many carriers as the doping gives, electrons and holes cancel in S, which then hangs on the gap and on the ratio of their times.

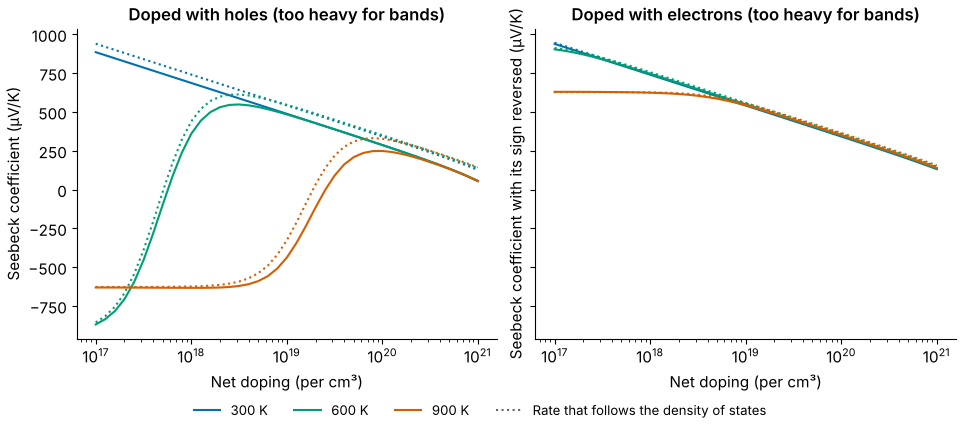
The Seebeck coefficient of CeV3SbF20 (S1) from its bands alone, for grains side by side. Solid lines give every carrier the same time between collisions, and dotted ones a rate of scattering in proportion to the density of states. Where the carriers are too heavy for bands, the values are only formal.

With holes, which are too heavy for band transport, so that these are formal values, BoltzTraP2's sums give the following, with S in μV/K:

| T (K) | Net doping per cm³ | Fermi level into the band (eV) | S xx | S yy | S zz | Mean S | Mean S in the second model | σ/τ (S/(m s)) |
| --- | --- | --- | --- | --- | --- | --- | --- | --- |
| 300 | 10¹⁷ | −0.264 | +886 | +884 | +885 | +885 | +939 | 1.82×10¹¹ |
| 300 | 3×10¹⁷ | −0.235 | +791 | +789 | +790 | +790 | +845 | 5.46×10¹¹ |
| 300 | 10¹⁸ | −0.204 | +687 | +685 | +686 | +687 | +741 | 1.82×10¹² |
| 300 | 3×10¹⁸ | −0.176 | +592 | +590 | +591 | +592 | +646 | 5.45×10¹² |
| 300 | 10¹⁹ | −0.144 | +488 | +487 | +487 | +488 | +542 | 1.81×10¹³ |
| 300 | 3×10¹⁹ | −0.116 | +393 | +391 | +392 | +393 | +447 | 5.40×10¹³ |
| 300 | 10²⁰ | −0.084 | +287 | +285 | +286 | +287 | +342 | 1.75×10¹⁴ |
| 300 | 3×10²⁰ | −0.054 | +186 | +184 | +185 | +186 | +244 | 4.88×10¹⁴ |
| 300 | 10²¹ | −0.014 | +55 | +53 | +54 | +55 | +127 | 1.18×10¹⁵ |
| 600 | 10¹⁷ | −0.512 | −839 | −727 | −1003 | −869 | −855 | 1.52×10¹² |
| 600 | 3×10¹⁷ | −0.470 | −419 | −170 | −938 | −493 | −430 | 8.96×10¹¹ |
| 600 | 10¹⁸ | −0.410 | +402 | +510 | −263 | +359 | +439 | 1.10×10¹² |
| 600 | 3×10¹⁸ | −0.353 | +555 | +570 | +397 | +548 | +613 | 2.79×10¹² |
| 600 | 10¹⁹ | −0.291 | +485 | +486 | +469 | +484 | +546 | 9.06×10¹² |
| 600 | 3×10¹⁹ | −0.234 | +393 | +392 | +390 | +393 | +454 | 2.69×10¹³ |
| 600 | 10²⁰ | −0.170 | +287 | +286 | +287 | +287 | +350 | 8.76×10¹³ |
| 600 | 3×10²⁰ | −0.110 | +186 | +185 | +186 | +186 | +252 | 2.44×10¹⁴ |
| 600 | 10²¹ | −0.031 | +55 | +55 | +55 | +55 | +137 | 5.94×10¹⁴ |
| 900 | 10¹⁷ | −0.535 | −622 | −595 | −662 | −631 | −627 | 6.81×10¹³ |
| 900 | 3×10¹⁷ | −0.532 | −623 | −594 | −664 | −632 | −627 | 6.59×10¹³ |
| 900 | 10¹⁸ | −0.523 | −622 | −587 | −673 | −633 | −624 | 5.86×10¹³ |
| 900 | 3×10¹⁸ | −0.497 | −606 | −543 | −694 | −623 | −596 | 4.33×10¹³ |
| 900 | 10¹⁹ | −0.432 | −389 | −230 | −696 | −438 | −327 | 2.41×10¹³ |
| 900 | 3×10¹⁹ | −0.351 | +113 | +213 | −406 | +71 | +202 | 2.43×10¹³ |
| 900 | 10²⁰ | −0.256 | +255 | +268 | +115 | +249 | +327 | 6.02×10¹³ |
| 900 | 3×10²⁰ | −0.165 | +183 | +183 | +164 | +182 | +255 | 1.63×10¹⁴ |
| 900 | 10²¹ | −0.048 | +55 | +55 | +53 | +55 | +143 | 3.96×10¹⁴ |

With four different tenths of the k-points left out of the fit, the mean S at 300 K and 10¹⁹ holes per cm³ is +488.0, +488.0, +488.0 and +488.0.

With electrons, which are too heavy for band transport, so that these are formal values, BoltzTraP2's sums give the following, with S in μV/K:

| T (K) | Net doping per cm³ | Fermi level into the band (eV) | S xx | S yy | S zz | Mean S | Mean S in the second model | σ/τ (S/(m s)) |
| --- | --- | --- | --- | --- | --- | --- | --- | --- |
| 300 | 10¹⁷ | −0.264 | −931 | −936 | −961 | −938 | −946 | 7.07×10¹² |
| 300 | 3×10¹⁷ | −0.236 | −836 | −841 | −866 | −844 | −851 | 2.12×10¹³ |
| 300 | 10¹⁸ | −0.204 | −733 | −737 | −762 | −740 | −747 | 7.07×10¹³ |
| 300 | 3×10¹⁸ | −0.176 | −638 | −643 | −668 | −645 | −653 | 2.12×10¹⁴ |
| 300 | 10¹⁹ | −0.145 | −534 | −539 | −564 | −541 | −549 | 7.06×10¹⁴ |
| 300 | 3×10¹⁹ | −0.116 | −439 | −444 | −469 | −446 | −454 | 2.11×10¹⁵ |
| 300 | 10²⁰ | −0.085 | −334 | −339 | −365 | −342 | −350 | 6.93×10¹⁵ |
| 300 | 3×10²⁰ | −0.055 | −237 | −241 | −268 | −245 | −253 | 1.99×10¹⁶ |
| 300 | 10²¹ | −0.020 | −123 | −127 | −155 | −132 | −143 | 5.71×10¹⁶ |
| 600 | 10¹⁷ | −0.529 | −897 | −886 | −926 | −903 | −912 | 5.03×10¹² |
| 600 | 3×10¹⁷ | −0.486 | −838 | −837 | −857 | −843 | −853 | 1.14×10¹³ |
| 600 | 10¹⁸ | −0.427 | −741 | −742 | −758 | −746 | −756 | 3.62×10¹³ |
| 600 | 3×10¹⁸ | −0.370 | −647 | −648 | −663 | −652 | −662 | 1.08×10¹⁴ |
| 600 | 10¹⁹ | −0.308 | −543 | −544 | −560 | −548 | −559 | 3.60×10¹⁴ |
| 600 | 3×10¹⁹ | −0.251 | −448 | −449 | −465 | −453 | −464 | 1.07×10¹⁵ |
| 600 | 10²⁰ | −0.188 | −344 | −345 | −360 | −348 | −359 | 3.54×10¹⁵ |
| 600 | 3×10²⁰ | −0.129 | −246 | −247 | −262 | −251 | −262 | 1.02×10¹⁶ |
| 600 | 10²¹ | −0.060 | −131 | −132 | −147 | −136 | −149 | 2.98×10¹⁶ |
| 900 | 10¹⁷ | −0.570 | −622 | −597 | −659 | −630 | −628 | 7.05×10¹³ |
| 900 | 3×10¹⁷ | −0.567 | −621 | −598 | −657 | −629 | −628 | 7.29×10¹³ |
| 900 | 10¹⁸ | −0.557 | −618 | −599 | −647 | −624 | −626 | 8.22×10¹³ |
| 900 | 3×10¹⁸ | −0.531 | −601 | −591 | −620 | −606 | −613 | 1.14×10¹⁴ |
| 900 | 10¹⁹ | −0.467 | −540 | −538 | −551 | −543 | −555 | 2.59×10¹⁴ |
| 900 | 3×10¹⁹ | −0.386 | −453 | −452 | −461 | −455 | −468 | 7.28×10¹⁴ |
| 900 | 10²⁰ | −0.292 | −349 | −349 | −357 | −351 | −365 | 2.38×10¹⁵ |
| 900 | 3×10²⁰ | −0.204 | −252 | −251 | −260 | −254 | −268 | 6.89×10¹⁵ |
| 900 | 10²¹ | −0.100 | −138 | −137 | −145 | −140 | −156 | 2.01×10¹⁶ |

With four different tenths of the k-points left out of the fit, the mean S at 300 K and 10¹⁹ electrons per cm³ is −541.4, −541.3, −541.4 and −541.3.

### Limits

The error bar on a Seebeck coefficient from the bands alone is its largest change when a tenth of the k-points is left out of the fit. That covers the sampling alone, and not the functional or the model. Spin–orbit coupling is left out of S1, though heavy elements make up much of a band edge in the run that relaxed the cell, so that side's mass is uncertain. U − J is 3.7 eV on V d, as fixed by matching HSE06's gap in this compound; 3.5 eV on Ce f, as fixed by matching HSE06's moment in this compound. The moments were started opposed, as in the lowest of the calculated orders that fit this cell, and the cell ended with 2.0 μB. That state is kept at every temperature. That parts the two spins' edges by over 1.2 eV for holes and 388 meV for electrons. Once heat disorders the moments both spins would count alike, which can double a band's effective density of states and add up to (k/e) ln 2 to the size of its Seebeck coefficient. Spin–orbit coupling is left out, though it's strong in the open f shell of Ce. So the moments are of spin alone, and wherever f states carry the current these values may be off by far more than their error bars. Any open shell's filling is the one in which the run settled, and wasn't compared with others. No power factor is given. Moments that heat has disordered would scatter the carriers and change their bands, which this calculation leaves out. The holes are so heavy that they may hop, and the Seebeck coefficient of a band then doesn't apply. The electrons are so heavy that they may hop, and the Seebeck coefficient of a band then doesn't apply. The bands are taken as rigid, and as they are at 0 K. Whether the crystal can be doped so far, or survives these temperatures, isn't decided here.
